# Thermoelectric transport: Li2Pb3XeO9, polymorph S74

The bands are VASP's, in r²SCAN, with a Hubbard U where the polymorph has one.

The nominal charges in Li2Pb3XeO9 are Li +1, Pb +4, Xe +4 and O -2.

## Thermoelectric transport in Li2Pb3XeO9 (S74)

The values are those of state S74, which stands for the polymorph. The bands, and any rates of scattering, are those of the calculation of the carriers.

### From the bands alone

The Seebeck coefficient S is the mean entropy that a carrier takes with it, over its charge. It depends on how the time between collisions changes with energy, and not on its size, so with few carriers, all of one kind, the bands nearly settle it. Rigid bands are filled to each doping. Two simple models show how much it hangs on the scattering: one time for all carriers, and a rate in proportion to the density of states, as sound waves give. σ/τ is the conductivity for each second of that one time. A mean S is tr(σS)/tr σ, in which each direction counts by its conductivity, so off-diagonal terms can put it outside the three entries shown. The second model's rate can turn the sign of S, which is that model's doing and no prediction. Where heat excites about as many carriers as the doping gives, electrons and holes cancel in S, which then hangs on the gap and on the ratio of their times.

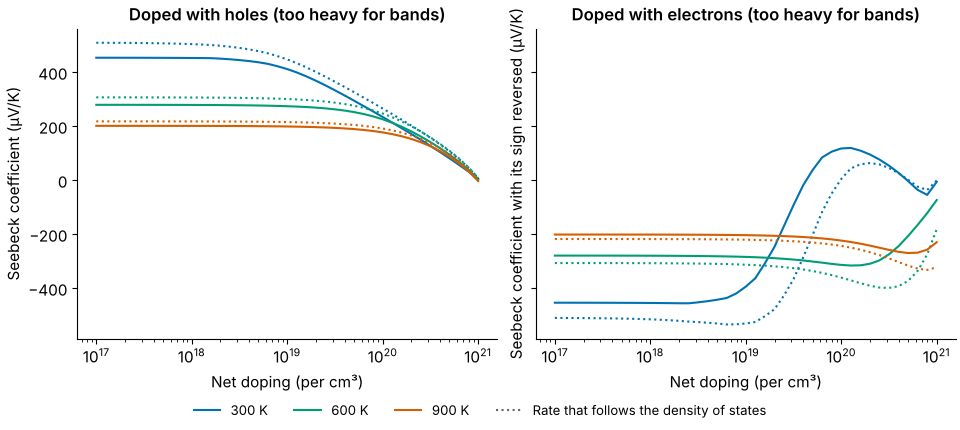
The Seebeck coefficient of Li2Pb3XeO9 (S74) from its bands alone, for grains side by side. Solid lines give every carrier the same time between collisions, and dotted ones a rate of scattering in proportion to the density of states. Where the carriers are too heavy for bands, the values are only formal.

With holes, which are too heavy for band transport, so that these are formal values, BoltzTraP2's sums give the following, with S in μV/K:

| T (K) | Net doping per cm³ | Fermi level into the band (eV) | S xx | S yy | S zz | Mean S | Mean S in the second model | σ/τ (S/(m s)) |
| --- | --- | --- | --- | --- | --- | --- | --- | --- |
| 300 | 10¹⁷ | −0.104 | +458 | +332 | −365 | +454 | +509 | 2.69×10¹⁶ |
| 300 | 3×10¹⁷ | −0.103 | +458 | +335 | −364 | +453 | +508 | 2.73×10¹⁶ |
| 300 | 10¹⁸ | −0.101 | +457 | +346 | −364 | +453 | +504 | 2.90×10¹⁶ |
| 300 | 3×10¹⁸ | −0.097 | +449 | +361 | −355 | +446 | +491 | 3.46×10¹⁶ |
| 300 | 10¹⁹ | −0.082 | +414 | +368 | −270 | +412 | +447 | 5.99×10¹⁶ |
| 300 | 3×10¹⁹ | −0.057 | +339 | +311 | +28 | +337 | +369 | 1.50×10¹⁷ |
| 300 | 10²⁰ | −0.023 | +235 | +208 | +172 | +234 | +265 | 4.85×10¹⁷ |
| 300 | 3×10²⁰ | +0.019 | +134 | +104 | +117 | +132 | +162 | 1.43×10¹⁸ |
| 300 | 10²¹ | +0.133 | +4 | +46 | +55 | +5 | +9 | 3.68×10¹⁸ |
| 600 | 10¹⁷ | −0.099 | +281 | +227 | −156 | +279 | +307 | 2.92×10¹⁷ |
| 600 | 3×10¹⁷ | −0.098 | +281 | +227 | −156 | +279 | +307 | 2.93×10¹⁷ |
| 600 | 10¹⁸ | −0.098 | +280 | +227 | −156 | +279 | +306 | 2.94×10¹⁷ |
| 600 | 3×10¹⁸ | −0.097 | +279 | +227 | −156 | +278 | +305 | 2.98×10¹⁷ |
| 600 | 10¹⁹ | −0.094 | +276 | +227 | −154 | +274 | +301 | 3.13×10¹⁷ |
| 600 | 3×10¹⁹ | −0.086 | +265 | +227 | −148 | +263 | +288 | 3.60×10¹⁷ |
| 600 | 10²⁰ | −0.059 | +226 | +212 | −96 | +226 | +247 | 5.64×10¹⁷ |
| 600 | 3×10²⁰ | 0.000 | +146 | +151 | +55 | +146 | +164 | 1.28×10¹⁸ |
| 600 | 10²¹ | +0.136 | 0 | +56 | +54 | +2 | +8 | 2.86×10¹⁸ |
| 900 | 10¹⁷ | −0.090 | +203 | +162 | −79 | +201 | +218 | 6.06×10¹⁷ |
| 900 | 3×10¹⁷ | −0.090 | +202 | +162 | −79 | +201 | +218 | 6.06×10¹⁷ |
| 900 | 10¹⁸ | −0.090 | +202 | +162 | −79 | +201 | +218 | 6.08×10¹⁷ |
| 900 | 3×10¹⁸ | −0.090 | +202 | +162 | −78 | +201 | +217 | 6.11×10¹⁷ |
| 900 | 10¹⁹ | −0.088 | +200 | +162 | −78 | +199 | +215 | 6.22×10¹⁷ |
| 900 | 3×10¹⁹ | −0.083 | +195 | +163 | −75 | +194 | +210 | 6.56×10¹⁷ |
| 900 | 10²⁰ | −0.064 | +178 | +162 | −61 | +177 | +191 | 7.85×10¹⁷ |
| 900 | 3×10²⁰ | −0.013 | +129 | +141 | −2 | +129 | +141 | 1.22×10¹⁸ |
| 900 | 10²¹ | +0.142 | −5 | +43 | +76 | −3 | +3 | 2.20×10¹⁸ |

With four different tenths of the k-points left out of the fit, the mean S at 300 K and 10¹⁹ holes per cm³ is +411.6, +411.5, +411.7 and +411.6.

With electrons, which are too heavy for band transport, so that these are formal values, BoltzTraP2's sums give the following, with S in μV/K:

| T (K) | Net doping per cm³ | Fermi level into the band (eV) | S xx | S yy | S zz | Mean S | Mean S in the second model | σ/τ (S/(m s)) |
| --- | --- | --- | --- | --- | --- | --- | --- | --- |
| 300 | 10¹⁷ | −0.118 | +458 | +330 | −365 | +454 | +510 | 2.64×10¹⁶ |
| 300 | 3×10¹⁷ | −0.117 | +459 | +327 | −365 | +454 | +511 | 2.59×10¹⁶ |
| 300 | 10¹⁸ | −0.115 | +460 | +317 | −365 | +455 | +515 | 2.44×10¹⁶ |
| 300 | 3×10¹⁸ | −0.111 | +460 | +282 | −363 | +453 | +525 | 2.07×10¹⁶ |
| 300 | 10¹⁹ | −0.096 | +411 | +104 | −333 | +394 | +531 | 1.34×10¹⁶ |
| 300 | 3×10¹⁹ | −0.071 | +144 | −144 | −263 | +109 | +384 | 1.01×10¹⁶ |
| 300 | 10²⁰ | −0.039 | −109 | −162 | −156 | −118 | −5 | 1.84×10¹⁶ |
| 300 | 3×10²⁰ | −0.003 | −58 | −72 | −39 | −59 | −49 | 3.89×10¹⁶ |
| 300 | 10²¹ | +0.085 | +53 | −93 | +198 | +6 | +1 | 2.63×10¹⁶ |
| 600 | 10¹⁷ | −0.123 | +281 | +227 | −156 | +279 | +307 | 2.92×10¹⁷ |
| 600 | 3×10¹⁷ | −0.123 | +281 | +226 | −156 | +279 | +307 | 2.91×10¹⁷ |
| 600 | 10¹⁸ | −0.123 | +282 | +226 | −156 | +280 | +308 | 2.90×10¹⁷ |
| 600 | 3×10¹⁸ | −0.122 | +283 | +226 | −157 | +281 | +309 | 2.86×10¹⁷ |
| 600 | 10¹⁹ | −0.119 | +286 | +224 | −157 | +284 | +313 | 2.72×10¹⁷ |
| 600 | 3×10¹⁹ | −0.111 | +296 | +217 | −156 | +293 | +325 | 2.37×10¹⁷ |
| 600 | 10²⁰ | −0.084 | +319 | +165 | −138 | +314 | +361 | 1.52×10¹⁷ |
| 600 | 3×10²⁰ | −0.031 | +302 | −13 | −67 | +281 | +400 | 7.27×10¹⁶ |
| 600 | 10²¹ | +0.073 | +135 | −160 | +76 | +74 | +181 | 3.90×10¹⁶ |
| 900 | 10¹⁷ | −0.131 | +203 | +162 | −79 | +201 | +218 | 6.06×10¹⁷ |
| 900 | 3×10¹⁷ | −0.131 | +203 | +162 | −79 | +201 | +218 | 6.05×10¹⁷ |
| 900 | 10¹⁸ | −0.131 | +203 | +161 | −79 | +202 | +218 | 6.04×10¹⁷ |
| 900 | 3×10¹⁸ | −0.131 | +203 | +161 | −79 | +202 | +219 | 6.01×10¹⁷ |
| 900 | 10¹⁹ | −0.129 | +205 | +161 | −80 | +204 | +221 | 5.90×10¹⁷ |
| 900 | 3×10¹⁹ | −0.124 | +210 | +159 | −81 | +208 | +226 | 5.59×10¹⁷ |
| 900 | 10²⁰ | −0.106 | +226 | +146 | −83 | +224 | +243 | 4.64×10¹⁷ |
| 900 | 3×10²⁰ | −0.059 | +263 | +75 | −69 | +256 | +287 | 2.83×10¹⁷ |
| 900 | 10²¹ | +0.055 | +285 | −144 | −11 | +230 | +323 | 9.91×10¹⁶ |

With four different tenths of the k-points left out of the fit, the mean S at 300 K and 10¹⁹ electrons per cm³ is +394.7, +394.3, +394.7 and +394.5.

### Limits

The error bar on a Seebeck coefficient from the bands alone is its largest change when a tenth of the k-points is left out of the fit. That covers the sampling alone, and not the functional or the model. Heat excites so many carriers across this gap that a net doping of 10¹⁷ means 5.3×10¹⁸ holes or 5.3×10¹⁸ electrons per cm³ at 300 K, and the masses are for those. No Hubbard term is added. The moments were started opposed, as in the lowest of the calculated orders that fit this cell, and the cell ended with 4.0 μB. That state is kept at every temperature. That parts the two spins' edges by 7 meV for holes and 299 meV for electrons. Once heat disorders the moments both spins would count alike, which can double a band's effective density of states and add up to (k/e) ln 2 to the size of its Seebeck coefficient. Any open shell's filling is the one in which the run settled, and wasn't compared with others. No power factor is given. Moments that heat has disordered would scatter the carriers and change their bands, which this calculation leaves out. The holes are so heavy that they may hop, and the Seebeck coefficient of a band then doesn't apply. The electrons are so heavy that they may hop, and the Seebeck coefficient of a band then doesn't apply. The bands are taken as rigid, and as they are at 0 K. Whether the crystal can be doped so far, or survives these temperatures, isn't decided here.
